# The melt: density, structure, diffusion, conductivity and viscosity: Ba5Mg4Br18, polymorph S1

The nominal charges in Ba5Mg4Br18 are Ba +2, Mg +2 and Br -1.

Classical molecular dynamics of the melt in a learned interatomic potential, with diffusion from mean squared displacements and viscosity from the Green–Kubo relation. A melt has no memory of a polymorph, so this holds for the composition. The box holds 324 atoms for 82 ps, so the melt cannot part into two liquids or lose a gas as a real one might, and diffusion in so small a box is somewhat too slow. The nuclei are classical, and the potential has no explicit electrons.

A box of 324 atoms was melted at 1473 K and drawn out into a cube. Copies were run at 1.05, 1.2 and 1.35 times 950 K, from which a slab of polymorph S1 showed signs of melting beside its melt in the runs on the crystal. The melting point may lie well below that. Each settled for 12 ps and was measured for 20 ps at zero pressure, and then ran for 50 ps at its mean volume with a weak thermostat. The time step was 3 fs.

A run is left out if it swelled to over 2.5 times the volume of the crystal at rest, as when something boils off, or if its volume drifted steadily by over 6% from the first three tenths of the measured stretch to the last three. So is any run hotter than one that swelled.

| T (K) | Volume over the crystal's | Drift (%) | Kept |
| --- | --- | --- | --- |
| 1000 | 1.23 ± 0.01 | 0.4 | yes |
| 1140 | 1.25 ± 0.01 | 0.5 | yes |
| 1280 | 1.32 ± 0.01 | -1.1 | yes |

## Density and heat capacity

The enthalpy is measured from the crystal at rest, whose volume is 31.43 Å³ per atom. Errors are from five blocks, and are doubled, since a melt's blocks are correlated. The density is 1.66054 × 82.301/V, where 82.301 is the mean atomic mass.

| T set (K) | T found (K) | Enthalpy (meV/atom) | V (Å³/atom) | Density (g/cm³) |
| --- | --- | --- | --- | --- |
| 1000 | 1007 | 365.9 ± 5.8 | 38.67 ± 0.14 | 3.534 ± 0.013 |
| 1140 | 1117 | 402.3 ± 4.7 | 39.29 ± 0.24 | 3.479 ± 0.021 |
| 1280 | 1298 | 472.3 ± 6.9 | 41.35 ± 0.34 | 3.305 ± 0.027 |

A melt that is still settling, or boiling, shows a drift. These are successive tenths of each measured stretch, as the enthalpy and V.

| Tenth | 1000 K | 1140 K | 1280 K |
| --- | --- | --- | --- |
| 1 | 359.6, 38.79 | 408.2, 39.70 | 491.8, 41.98 |
| 2 | 363.9, 38.65 | 398.1, 39.22 | 463.9, 41.06 |
| 3 | 378.2, 38.53 | 405.9, 38.84 | 457.2, 41.46 |
| 4 | 372.4, 38.63 | 400.6, 38.98 | 475.2, 41.96 |
| 5 | 365.1, 38.72 | 397.6, 39.46 | 487.2, 41.97 |
| 6 | 351.7, 38.37 | 391.8, 39.10 | 473.0, 41.29 |
| 7 | 365.4, 38.63 | 400.8, 39.22 | 467.9, 40.69 |
| 8 | 371.5, 38.55 | 401.1, 39.14 | 482.1, 41.26 |
| 9 | 359.9, 38.87 | 411.8, 39.70 | 464.0, 41.15 |
| 10 | 371.7, 38.98 | 407.2, 39.50 | 460.4, 40.69 |

A straight line's slope is Σ (T − T̄) y / Σ (T − T̄)², with the temperatures found, and its error is from the points' errors or their scatter, whichever is larger. With y = ln V the expansion is 10.16/43181 = 235 ± 37 × 10⁻⁶/K, and with y the enthalpy the heat capacity is 15867/43181 = 0.3674 meV/K per atom, or 4.26 ± 0.36 k.

## Structure

g(r) is the density of one element's atoms at a distance r from another's, over their mean density. It was gathered in steps of 0.05 Å, and is printed in steps of 0.1 Å from the first that isn't empty.

At 1000 K:

| r (Å) | Mg–Mg | Mg–Br | Mg–Ba | Br–Br | Br–Ba | Ba–Ba |
| --- | --- | --- | --- | --- | --- | --- |
| 2.15 | 0 | 0.06 | 0 | 0 | 0 | 0 |
| 2.25 | 0 | 0.81 | 0 | 0 | 0 | 0 |
| 2.35 | 0 | 3.53 | 0 | 0 | 0 | 0 |
| 2.45 | 0 | 6.75 | 0 | 0 | 0 | 0 |
| 2.55 | 0 | 6.74 | 0 | 0 | 0 | 0 |
| 2.65 | 0 | 4.97 | 0 | 0 | 0 | 0 |
| 2.75 | 0 | 3.13 | 0 | 0 | 0.07 | 0 |
| 2.85 | 0 | 1.77 | 0 | 0 | 0.49 | 0 |
| 2.95 | 0.01 | 1.13 | 0 | 0.01 | 1.58 | 0 |
| 3.05 | 0.04 | 0.69 | 0 | 0.04 | 3.09 | 0 |
| 3.15 | 0.12 | 0.53 | 0 | 0.14 | 4.19 | 0 |
| 3.25 | 0.16 | 0.37 | 0 | 0.35 | 4.31 | 0 |
| 3.35 | 0.35 | 0.33 | 0 | 0.70 | 3.80 | 0 |
| 3.45 | 0.54 | 0.34 | 0.03 | 1.13 | 3.03 | 0 |
| 3.55 | 0.80 | 0.28 | 0.06 | 1.55 | 2.39 | 0 |
| 3.65 | 0.77 | 0.28 | 0.13 | 1.91 | 1.72 | 0 |
| 3.75 | 1.11 | 0.30 | 0.24 | 2.09 | 1.33 | 0 |
| 3.85 | 1.12 | 0.34 | 0.53 | 2.20 | 1.03 | 0.01 |
| 3.95 | 1.16 | 0.38 | 0.71 | 2.13 | 0.76 | 0.01 |
| 4.05 | 1.23 | 0.40 | 1.05 | 2.02 | 0.65 | 0.03 |
| 4.15 | 1.25 | 0.45 | 1.34 | 1.84 | 0.58 | 0.05 |
| 4.25 | 1.31 | 0.49 | 1.59 | 1.68 | 0.51 | 0.18 |
| 4.35 | 1.24 | 0.54 | 1.88 | 1.49 | 0.47 | 0.26 |
| 4.45 | 1.17 | 0.57 | 1.98 | 1.33 | 0.46 | 0.45 |
| 4.55 | 1.11 | 0.63 | 2.04 | 1.20 | 0.45 | 0.65 |
| 4.65 | 1.04 | 0.68 | 2.10 | 1.06 | 0.42 | 0.92 |
| 4.75 | 1.03 | 0.72 | 1.97 | 0.93 | 0.44 | 1.18 |
| 4.85 | 0.98 | 0.79 | 1.89 | 0.88 | 0.46 | 1.27 |
| 4.95 | 0.88 | 0.86 | 1.88 | 0.81 | 0.49 | 1.58 |
| 5.05 | 0.85 | 0.88 | 1.73 | 0.75 | 0.53 | 1.87 |
| 5.15 | 0.73 | 0.97 | 1.70 | 0.73 | 0.55 | 2.06 |
| 5.25 | 0.73 | 1.02 | 1.62 | 0.71 | 0.59 | 1.94 |
| 5.35 | 0.67 | 1.07 | 1.52 | 0.69 | 0.66 | 1.94 |
| 5.45 | 0.62 | 1.15 | 1.48 | 0.69 | 0.70 | 2.01 |
| 5.55 | 0.66 | 1.18 | 1.40 | 0.71 | 0.78 | 1.83 |
| 5.65 | 0.62 | 1.23 | 1.26 | 0.75 | 0.83 | 1.80 |
| 5.75 | 0.68 | 1.28 | 1.19 | 0.78 | 0.87 | 1.74 |
| 5.85 | 0.70 | 1.31 | 1.07 | 0.80 | 0.95 | 1.64 |
| 5.95 | 0.73 | 1.32 | 0.86 | 0.86 | 0.98 | 1.58 |

At 1140 K:

| r (Å) | Mg–Mg | Mg–Br | Mg–Ba | Br–Br | Br–Ba | Ba–Ba |
| --- | --- | --- | --- | --- | --- | --- |
| 2.15 | 0 | 0.11 | 0 | 0 | 0 | 0 |
| 2.25 | 0 | 1.04 | 0 | 0 | 0 | 0 |
| 2.35 | 0 | 3.78 | 0 | 0 | 0 | 0 |
| 2.45 | 0 | 6.52 | 0 | 0 | 0 | 0 |
| 2.55 | 0 | 6.49 | 0 | 0 | 0 | 0 |
| 2.65 | 0 | 4.84 | 0 | 0 | 0.01 | 0 |
| 2.75 | 0.01 | 3.09 | 0 | 0 | 0.14 | 0 |
| 2.85 | 0.03 | 1.82 | 0 | 0 | 0.67 | 0 |
| 2.95 | 0.01 | 1.14 | 0 | 0.02 | 1.88 | 0 |
| 3.05 | 0.07 | 0.74 | 0 | 0.06 | 3.14 | 0 |
| 3.15 | 0.17 | 0.55 | 0 | 0.18 | 4.06 | 0 |
| 3.25 | 0.34 | 0.42 | 0 | 0.44 | 4.06 | 0 |
| 3.35 | 0.38 | 0.37 | 0.01 | 0.77 | 3.59 | 0 |
| 3.45 | 0.71 | 0.37 | 0.04 | 1.16 | 2.85 | 0 |
| 3.55 | 0.82 | 0.35 | 0.09 | 1.55 | 2.19 | 0 |
| 3.65 | 0.92 | 0.29 | 0.23 | 1.87 | 1.75 | 0 |
| 3.75 | 1.06 | 0.34 | 0.35 | 2.02 | 1.30 | 0.01 |
| 3.85 | 1.27 | 0.35 | 0.50 | 2.11 | 1.03 | 0.01 |
| 3.95 | 1.29 | 0.36 | 0.71 | 2.02 | 0.83 | 0.03 |
| 4.05 | 1.16 | 0.42 | 1.04 | 1.90 | 0.71 | 0.08 |
| 4.15 | 1.25 | 0.44 | 1.30 | 1.79 | 0.61 | 0.13 |
| 4.25 | 1.34 | 0.47 | 1.51 | 1.64 | 0.55 | 0.20 |
| 4.35 | 1.34 | 0.57 | 1.72 | 1.47 | 0.51 | 0.36 |
| 4.45 | 1.16 | 0.58 | 1.84 | 1.35 | 0.46 | 0.53 |
| 4.55 | 1.09 | 0.65 | 1.91 | 1.20 | 0.48 | 0.72 |
| 4.65 | 1.21 | 0.71 | 1.83 | 1.05 | 0.46 | 1.05 |
| 4.75 | 1.04 | 0.77 | 1.78 | 0.98 | 0.45 | 1.20 |
| 4.85 | 1.09 | 0.80 | 1.83 | 0.90 | 0.51 | 1.52 |
| 4.95 | 0.90 | 0.86 | 1.69 | 0.85 | 0.53 | 1.77 |
| 5.05 | 0.82 | 0.92 | 1.67 | 0.80 | 0.54 | 1.74 |
| 5.15 | 0.75 | 0.94 | 1.66 | 0.77 | 0.59 | 1.82 |
| 5.25 | 0.78 | 1.00 | 1.58 | 0.73 | 0.62 | 1.91 |
| 5.35 | 0.80 | 1.10 | 1.52 | 0.73 | 0.66 | 1.94 |
| 5.45 | 0.67 | 1.08 | 1.42 | 0.72 | 0.71 | 1.85 |
| 5.55 | 0.67 | 1.17 | 1.37 | 0.72 | 0.76 | 1.84 |
| 5.65 | 0.65 | 1.23 | 1.20 | 0.77 | 0.84 | 1.73 |
| 5.75 | 0.70 | 1.25 | 1.14 | 0.78 | 0.88 | 1.66 |
| 5.85 | 0.76 | 1.27 | 1.02 | 0.82 | 0.91 | 1.67 |
| 5.95 | 0.75 | 1.31 | 0.88 | 0.87 | 0.98 | 1.51 |

At 1280 K:

| r (Å) | Mg–Mg | Mg–Br | Mg–Ba | Br–Br | Br–Ba | Ba–Ba |
| --- | --- | --- | --- | --- | --- | --- |
| 2.05 | 0 | 0.01 | 0 | 0 | 0 | 0 |
| 2.15 | 0 | 0.16 | 0 | 0 | 0 | 0 |
| 2.25 | 0 | 1.35 | 0 | 0 | 0 | 0 |
| 2.35 | 0 | 4.21 | 0 | 0 | 0 | 0 |
| 2.45 | 0 | 6.40 | 0 | 0 | 0 | 0 |
| 2.55 | 0 | 6.48 | 0 | 0 | 0 | 0 |
| 2.65 | 0 | 4.80 | 0 | 0 | 0.02 | 0 |
| 2.75 | 0.01 | 3.10 | 0 | 0 | 0.24 | 0 |
| 2.85 | 0 | 1.90 | 0 | 0 | 0.90 | 0 |
| 2.95 | 0.04 | 1.23 | 0 | 0.02 | 2.04 | 0 |
| 3.05 | 0.13 | 0.79 | 0 | 0.09 | 3.27 | 0 |
| 3.15 | 0.15 | 0.57 | 0 | 0.23 | 3.93 | 0 |
| 3.25 | 0.28 | 0.43 | 0.01 | 0.45 | 3.89 | 0 |
| 3.35 | 0.40 | 0.37 | 0.02 | 0.77 | 3.39 | 0 |
| 3.45 | 0.72 | 0.35 | 0.04 | 1.12 | 2.73 | 0 |
| 3.55 | 0.70 | 0.31 | 0.12 | 1.43 | 2.13 | 0 |
| 3.65 | 0.82 | 0.34 | 0.22 | 1.72 | 1.71 | 0 |
| 3.75 | 1.01 | 0.35 | 0.36 | 1.88 | 1.32 | 0.01 |
| 3.85 | 0.84 | 0.37 | 0.61 | 1.98 | 1.06 | 0.02 |
| 3.95 | 1.18 | 0.42 | 0.85 | 1.97 | 0.85 | 0.03 |
| 4.05 | 1.12 | 0.41 | 1.08 | 1.92 | 0.73 | 0.08 |
| 4.15 | 1.21 | 0.45 | 1.23 | 1.75 | 0.65 | 0.14 |
| 4.25 | 1.20 | 0.49 | 1.54 | 1.66 | 0.57 | 0.21 |
| 4.35 | 1.32 | 0.53 | 1.67 | 1.49 | 0.52 | 0.31 |
| 4.45 | 1.20 | 0.58 | 1.76 | 1.34 | 0.50 | 0.51 |
| 4.55 | 1.02 | 0.62 | 1.88 | 1.22 | 0.50 | 0.61 |
| 4.65 | 1.10 | 0.67 | 1.95 | 1.14 | 0.50 | 0.86 |
| 4.75 | 0.93 | 0.70 | 1.88 | 1.03 | 0.52 | 1.09 |
| 4.85 | 1.04 | 0.80 | 1.81 | 0.97 | 0.53 | 1.28 |
| 4.95 | 0.85 | 0.84 | 1.87 | 0.90 | 0.52 | 1.41 |
| 5.05 | 0.78 | 0.89 | 1.78 | 0.84 | 0.55 | 1.56 |
| 5.15 | 0.72 | 0.97 | 1.67 | 0.79 | 0.60 | 1.65 |
| 5.25 | 0.74 | 0.98 | 1.68 | 0.77 | 0.63 | 1.74 |
| 5.35 | 0.68 | 1.06 | 1.55 | 0.77 | 0.68 | 1.79 |
| 5.45 | 0.66 | 1.08 | 1.49 | 0.75 | 0.73 | 1.81 |
| 5.55 | 0.70 | 1.16 | 1.38 | 0.76 | 0.77 | 1.79 |
| 5.65 | 0.71 | 1.19 | 1.25 | 0.77 | 0.80 | 1.69 |
| 5.75 | 0.66 | 1.19 | 1.18 | 0.81 | 0.86 | 1.70 |
| 5.85 | 0.71 | 1.23 | 1.02 | 0.82 | 0.90 | 1.52 |
| 5.95 | 0.69 | 1.28 | 0.97 | 0.86 | 0.98 | 1.52 |

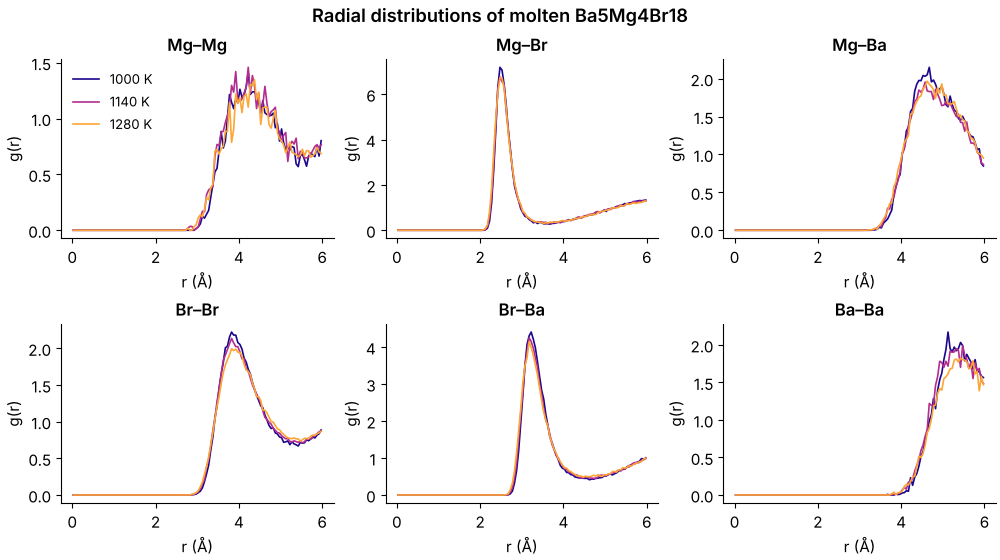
The radial distribution of each pair of elements in molten Ba5Mg4Br18, at 1000, 1140 and 1280 K.

The number of neighbours is the integral of 4πr²ρ g(r) out to the minimum after the first peak, on the finer steps. A peak under 0.8 doesn't count, and a pair is left out unless g(r), smoothed, then falls to under 1 and under 0.6 of the peak within the range gathered.

| T (K) | Pair | Peak (Å) | Height | Minimum (Å) | Of the second round the first | Of the first round the second |
| --- | --- | --- | --- | --- | --- | --- |
| 1000 | Mg–Mg | 4.23 | 1.4 | 5.45 | 1.92 | 1.92 |
| 1140 | Mg–Mg | 4.23 | 1.5 | 5.65 | 2.20 | 2.20 |
| 1280 | Mg–Mg | 4.38 | 1.3 | 5.45 | 1.77 | 1.77 |
| 1000 | Mg–Br | 2.48 | 7.2 | 3.65 | 4.76 | 1.06 |
| 1140 | Mg–Br | 2.48 | 6.8 | 3.70 | 4.77 | 1.06 |
| 1280 | Mg–Br | 2.48 | 6.7 | 3.55 | 4.51 | 1.00 |
| 1000 | Br–Br | 3.83 | 2.2 | 5.45 | 11.13 | 11.13 |
| 1140 | Br–Br | 3.83 | 2.1 | 5.50 | 11.22 | 11.22 |
| 1280 | Br–Br | 3.83 | 2.0 | 5.50 | 10.74 | 10.74 |
| 1000 | Br–Ba | 3.23 | 4.4 | 4.70 | 2.27 | 8.19 |
| 1140 | Br–Ba | 3.18 | 4.2 | 4.75 | 2.27 | 8.17 |
| 1280 | Br–Ba | 3.18 | 4.1 | 4.60 | 2.08 | 7.47 |

## Diffusion

The mean squared displacement of Mg, in Å²:

| Time (ps) | 1000 K | 1140 K | 1280 K |
| --- | --- | --- | --- |
| 0.1 | 0.28 | 0.34 | 0.39 |
| 0.2 | 0.53 | 0.66 | 0.76 |
| 0.3 | 0.74 | 0.92 | 1.07 |
| 0.4 | 0.92 | 1.16 | 1.37 |
| 0.7 | 1.38 | 1.81 | 2.24 |
| 1.2 | 1.97 | 2.75 | 3.50 |
| 1.9 | 2.68 | 3.93 | 5.17 |
| 3.1 | 3.82 | 5.80 | 8.00 |
| 5.0 | 5.38 | 8.67 | 12.67 |
| 7.5 | 7.50 | 12.94 | 19.21 |
| 10.0 | 9.61 | 16.79 | 25.73 |
| 12.5 | 11.66 | 20.40 | 31.57 |
| 15.0 | 13.57 | 24.12 | 38.46 |
| 17.5 | 15.56 | 28.18 | 44.49 |
| 20.0 | 17.56 | 31.54 | 50.59 |

The mean squared displacement of Br, in Å²:

| Time (ps) | 1000 K | 1140 K | 1280 K |
| --- | --- | --- | --- |
| 0.1 | 0.24 | 0.27 | 0.31 |
| 0.2 | 0.59 | 0.68 | 0.81 |
| 0.3 | 0.85 | 1.00 | 1.22 |
| 0.4 | 1.07 | 1.29 | 1.60 |
| 0.7 | 1.59 | 1.99 | 2.59 |
| 1.2 | 2.28 | 3.00 | 4.05 |
| 1.9 | 3.14 | 4.31 | 5.95 |
| 3.1 | 4.52 | 6.48 | 9.15 |
| 5.0 | 6.59 | 9.79 | 14.34 |
| 7.5 | 9.49 | 14.36 | 21.68 |
| 10.0 | 12.21 | 18.79 | 28.73 |
| 12.5 | 15.07 | 23.26 | 35.75 |
| 15.0 | 18.16 | 28.19 | 42.86 |
| 17.5 | 20.99 | 33.23 | 49.92 |
| 20.0 | 23.86 | 38.02 | 57.06 |

The mean squared displacement of Ba, in Å²:

| Time (ps) | 1000 K | 1140 K | 1280 K |
| --- | --- | --- | --- |
| 0.1 | 0.15 | 0.17 | 0.19 |
| 0.2 | 0.40 | 0.46 | 0.53 |
| 0.3 | 0.62 | 0.72 | 0.86 |
| 0.4 | 0.81 | 0.96 | 1.17 |
| 0.7 | 1.21 | 1.53 | 1.96 |
| 1.2 | 1.70 | 2.29 | 3.11 |
| 1.9 | 2.28 | 3.21 | 4.59 |
| 3.1 | 3.18 | 4.61 | 7.06 |
| 5.0 | 4.47 | 6.72 | 11.03 |
| 7.5 | 6.31 | 9.67 | 16.40 |
| 10.0 | 7.79 | 12.37 | 21.90 |
| 12.5 | 9.33 | 15.14 | 27.64 |
| 15.0 | 11.06 | 18.11 | 33.23 |
| 17.5 | 12.77 | 20.65 | 39.08 |
| 20.0 | 14.13 | 23.62 | 45.29 |

D is a sixth of the slope between a tenth and four tenths of the run, with an error from resampling the atoms. The table has it in 10⁻⁵ cm²/s, which is a tenth of an Å²/ps.

| Element | 1000 K | 1140 K | 1280 K |
| --- | --- | --- | --- |
| Mg | 1.34 ± 0.14 | 2.53 ± 0.28 | 4.20 ± 0.35 |
| Br | 1.92 ± 0.08 | 3.13 ± 0.15 | 4.72 ± 0.18 |
| Ba | 1.07 ± 0.11 | 1.86 ± 0.14 | 3.79 ± 0.30 |

## Ionic conductivity

If the ions moved independently with their nominal charges, σ would be Σ N q² D / (V kT), which is 16.02 S/cm when q is in e, D in Å²/ps, V in Å³ and kT in eV. At 1000 K that is 16.02 × (48 × 2² × 0.1344 + 216 × 1² × 0.1918 + 60 × 2² × 0.1072)/(12530 × 0.0862) = 1.38 S/cm. Ions that are bound in a complex move together and carry less. So the second value uses the growth of the squared total dipole, Σ q r, between 1 and 3 ps, in the place of 6 t Σ N q² D. Its error is from five blocks.

| T (K) | Independent (S/cm) | Dipole's growth over 6 t V (e²/Å ps) | Together (S/cm) |
| --- | --- | --- | --- |
| 1000 | 1.38 ± 0.06 | 4.59e-3 ± 9.97e-4 | 0.85 ± 0.19 |
| 1140 | 2.06 ± 0.09 | 9.05e-3 ± 1.13e-3 | 1.48 ± 0.18 |
| 1280 | 2.97 ± 0.11 | 1.34e-2 ± 4.52e-3 | 1.95 ± 0.66 |

## Viscosity

The viscosity is V/kT times the integral of a shear stress's correlation with itself. Five independent shear stresses were followed, each in two halves of the run, and the error is the standard error of those ten. The table has the integral in mPa s against its upper limit.

| Limit (ps) | 1000 K | 1140 K | 1280 K |
| --- | --- | --- | --- |
| 0.2 | 1.01 ± 0.04 | 1.23 ± 0.11 | 0.94 ± 0.06 |
| 0.4 | 1.36 ± 0.09 | 1.70 ± 0.18 | 1.19 ± 0.08 |
| 0.6 | 1.57 ± 0.15 | 1.97 ± 0.22 | 1.26 ± 0.11 |
| 0.8 | 1.71 ± 0.19 | 2.16 ± 0.26 | 1.34 ± 0.13 |
| 1.0 | 1.86 ± 0.24 | 2.32 ± 0.30 | 1.33 ± 0.13 |
| 1.2 | 1.98 ± 0.28 | 2.46 ± 0.32 | 1.31 ± 0.13 |
| 1.4 | 2.08 ± 0.30 | 2.58 ± 0.35 | 1.30 ± 0.13 |
| 1.6 | 2.17 ± 0.32 | 2.64 ± 0.38 | 1.27 ± 0.14 |
| 1.8 | 2.24 ± 0.33 | 2.68 ± 0.41 | 1.19 ± 0.15 |
| 2.0 | 2.28 ± 0.35 | 2.76 ± 0.41 | 1.16 ± 0.19 |
| 2.2 | 2.27 ± 0.37 | 2.86 ± 0.42 | 1.17 ± 0.20 |
| 2.4 | 2.29 ± 0.38 | 2.92 ± 0.41 | 1.17 ± 0.22 |
| 2.6 | 2.25 ± 0.40 | 2.97 ± 0.41 | 1.20 ± 0.26 |
| 2.8 | 2.23 ± 0.41 | 2.99 ± 0.39 | 1.20 ± 0.30 |
| 3.0 | 2.20 ± 0.42 | 3.03 ± 0.39 | 1.21 ± 0.32 |
| 3.2 | 2.27 ± 0.43 | 3.12 ± 0.40 | 1.18 ± 0.34 |
| 3.4 | 2.28 ± 0.42 | 3.17 ± 0.38 | 1.23 ± 0.33 |
| 3.6 | 2.24 ± 0.42 | 3.19 ± 0.37 | 1.26 ± 0.33 |
| 3.8 | 2.24 ± 0.44 | 3.15 ± 0.39 | 1.27 ± 0.33 |
| 4.0 | 2.19 ± 0.47 | 3.13 ± 0.41 | 1.37 ± 0.35 |

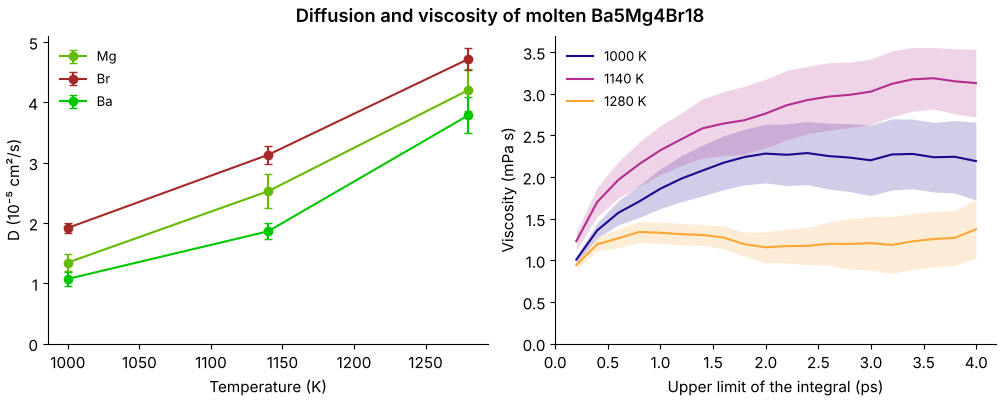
Each element's diffusion coefficient in molten Ba5Mg4Br18 against temperature (left), and the Green–Kubo integral of its shear stress with its standard error (right). Its noise grows with the limit, so a viscosity is read from the first stretch that rises by under 15%, if there is one, and leaves out any later drift.

Noise grows with the limit, so the value taken is the mean over the first stretch, from 0.6, 1, 1.4 or 2 ps to twice that, in which the integral rises by under 15%. Half that stretch's change is added to its error in quadrature. Failing such a stretch the last is used, and gives only a lower limit if the rise is larger than the error. At 1000 K it is 2.23 ± 0.37 mPa s, from 1.4 to 2.8 ps. At 1140 K it is 3.03 ± 0.44 mPa s, from 2 to 4 ps. At 1280 K it is 1.31 ± 0.13 mPa s, from 0.6 to 1.2 ps.
